# Adsorption of small molecules: Na15TaVSbO15, polymorph F1

The nominal charges in Na15TaVSbO15 are Na +1, Ta +5, V +5, Sb +5 and O -2.

## Set-up

The slabs are cut from polymorph F1, in its state F1-1, as DFT relaxed it. Its indices are those of the surface energies.

The adsorption energy is E = E_both − E_slab − E_molecule, which is negative where the molecule binds. It bears on how the crystal takes to air, and on its use as a sensor or a catalyst.

The face is (−3 −1 0), on its best cut. It is the upper side of the (310) slab, whose other side differs and isn't searched. It is in a slab of 132 atoms whose surface cell is 11.39 by 16.84 Å at 81.1°, with one molecule in it. The sites are searched in PET-MAD, an open machine-learned potential trained on r²SCAN, with the D3 dispersion correction added. In each try the molecule is turned at random, lowered at a random place until it touches, and relaxed together with 64 of the slab's atoms. Those over 4 Å under the top are held. Water is also started split, as OH and H. A molecule counts as split if its own bonds have changed. After each try the molecule is taken away and the face relaxed again. If that lies over 0.05 eV under the clean face, the molecule has also set off a change of the face, and E_slab is the changed face's energy. A try doesn't count if it gains over 6 eV, if it only swaps an H with the slab, or if the molecule or a piece of it ends over 4.5 Å from the slab.

## The search

PET-MAD returned −778.0243 eV for the clean slab, and the following for the molecules alone.

| Molecule | Energy (eV) | Bonds (Å) |
| --- | --- | --- |
| H₂O | −15.3019 | O–H 0.96, O–H 0.96 |
| CO₂ | −24.7570 | C–O 1.16, C–O 1.16 |
| CO | −16.0395 | O–C 1.13 |
| NH₃ | −20.7768 | N–H 1.01, N–H 1.01, N–H 1.01 |

### H₂O

The contacts are the shortest distance from each of the molecule's elements to the slab, and name the molecule's atom first. The height is its mean above the face's outermost atom.

| Started | Ended | Energy (eV) | E_slab (eV) | Adsorption energy (eV) | Its bonds (Å) | Closest contacts (Å) | Height (Å) | Face's largest move (Å) | Counts |
| --- | --- | --- | --- | --- | --- | --- | --- | --- | --- |
| split | split | −795.3035 | −778.0243 | −1.977 | O–H 0.96 | H–O 0.97, O–Na 2.24 | 0.78 | 0.30 | yes |
| whole | split | −795.3029 | −778.0243 | −1.977 | O–H 0.96 | H–O 0.97, O–Na 2.24 | 0.76 | 0.29 | yes |
| whole | split | −795.3028 | −778.0243 | −1.977 | O–H 0.96 | H–O 0.97, O–Na 2.24 | 0.78 | 0.30 | yes |
| split | split | −795.1551 | −778.0243 | −1.829 | O–H 0.96 | H–O 0.96, O–Na 2.23 | 0.41 | 3.65 | yes, though still falling |
| whole | split | −794.5382 | −778.0243 | −1.212 | O–H 0.96 | H–O 1.00, O–Na 2.17 | 0.93 | 0.51 | yes |
| whole | whole | −794.3696 | −778.0243 | −1.043 | O–H 0.96, O–H 1.04 | H–O 1.50, O–Na 2.38 | 0.69 | 0.17 | yes |
| split | whole | −794.1030 | −778.0243 | −0.777 | O–H 0.96, O–H 1.01 | H–O 1.56, O–Na 2.41 | 1.30 | 0.15 | yes |
| whole | whole | −793.9137 | −778.0243 | −0.587 | O–H 0.96, O–H 0.96 | O–Na 2.46, H–Na 2.75 | 2.08 | 0.09 | yes |
| whole | whole | −793.8547 | −778.0243 | −0.528 | O–H 0.96, O–H 0.96 | O–Na 2.38, H–Na 2.69 | 1.70 | 0.09 | yes |
| whole | whole | −793.7779 | −778.0243 | −0.452 | O–H 0.96, O–H 0.96 | O–Na 2.35, H–Na 2.96 | 2.57 | 0.06 | yes |
| split | split | −792.4432 | −778.4285 | 1.287 | O–H 0.96 | H–Na 2.16, O–Na 2.20 | 0.90 | 1.32 | yes |
| split | split | −792.3320 | −778.4292 | 1.399 | O–H 0.96 | H–Na 2.09, O–Na 2.21 | 0.88 | 1.25 | yes |
| split | split | −792.0860 | −778.4288 | 1.645 | O–H 0.95 | H–Na 2.11, O–Na 2.15 | 0.63 | 1.54 | yes |
| split | split | −791.1347 | −778.0243 | 2.192 | O–H 0.96 | H–Na 2.11, O–Na 2.18 | 0.93 | 0.59 | yes |

### CO₂

| Started | Ended | Energy (eV) | E_slab (eV) | Adsorption energy (eV) | Its bonds (Å) | Closest contacts (Å) | Height (Å) | Face's largest move (Å) | Counts |
| --- | --- | --- | --- | --- | --- | --- | --- | --- | --- |
| whole | whole | −805.4850 | −778.0243 | −2.704 | C–O 1.25, C–O 1.27 | C–O 1.38, O–O 2.24 | 0.96 | 0.31 | yes |
| whole | whole | −805.0873 | −778.0243 | −2.306 | C–O 1.25, C–O 1.27 | C–O 1.38, O–O 2.22 | 0.43 | 0.50 | yes |
| whole | whole | −804.8700 | −778.0243 | −2.089 | C–O 1.26, C–O 1.27 | C–O 1.36, O–O 2.23 | 0.82 | 0.54 | yes |
| whole | whole | −804.6758 | −778.4285 | −1.490 | C–O 1.25, C–O 1.26 | C–O 1.37, O–O 2.21 | −0.11 | 1.14 | yes |
| whole | whole | −803.2545 | −778.0243 | −0.473 | C–O 1.16, C–O 1.16 | O–Na 2.51, C–O 2.75 | 1.76 | 0.10 | yes |
| whole | whole | −803.1531 | −778.0243 | −0.372 | C–O 1.17, C–O 1.17 | C–Na 2.51, O–Na 2.68 | 1.56 | 0.28 | yes, though still falling |
| whole | whole | −803.1405 | −778.0243 | −0.359 | C–O 1.15, C–O 1.17 | O–Na 2.49, C–Na 3.21 | 2.88 | 0.07 | yes |

### CO

| Started | Ended | Energy (eV) | E_slab (eV) | Adsorption energy (eV) | Its bonds (Å) | Closest contacts (Å) | Height (Å) | Face's largest move (Å) | Counts |
| --- | --- | --- | --- | --- | --- | --- | --- | --- | --- |
| whole | whole | −795.2268 | −778.0243 | −1.163 | O–C 1.26 | C–O 1.30, O–O 2.22 | 0.77 | 1.16 | yes |
| whole | whole | −795.1306 | −778.0243 | −1.067 | O–C 1.24 | C–O 1.40, O–O 2.21 | 0.99 | 0.37 | yes |
| whole | whole | −794.6800 | −778.0243 | −0.616 | O–C 1.17 | C–O 1.85, O–O 2.48 | 1.21 | 0.12 | yes, though still falling |
| whole | whole | −794.3891 | −778.0243 | −0.325 | O–C 1.12 | C–Na 2.64, O–O 3.23 | 1.31 | 0.04 | yes |
| whole | whole | −794.3568 | −778.0243 | −0.293 | O–C 1.14 | C–O 2.41, O–O 2.91 | 1.50 | 0.12 | yes |
| whole | whole | −794.2795 | −778.0243 | −0.216 | O–C 1.13 | C–Na 2.70, O–Na 2.94 | 1.76 | 0.05 | yes |
| whole | whole | −794.2157 | −778.0243 | −0.152 | O–C 1.13 | C–Na 2.64, O–Na 3.08 | 2.09 | 0.04 | yes |

### NH₃

| Started | Ended | Energy (eV) | E_slab (eV) | Adsorption energy (eV) | Its bonds (Å) | Closest contacts (Å) | Height (Å) | Face's largest move (Å) | Counts |
| --- | --- | --- | --- | --- | --- | --- | --- | --- | --- |
| whole | whole | −799.7717 | −778.0243 | −0.971 | N–H 1.01, N–H 1.02, N–H 1.03 | H–O 2.31, N–Na 2.62 | 1.08 | 0.22 | yes |
| whole | whole | −799.5830 | −778.0243 | −0.782 | N–H 1.01, N–H 1.02, N–H 1.03 | H–O 2.05, N–Na 2.61 | 1.05 | 0.13 | yes |
| whole | whole | −799.4028 | −778.0243 | −0.602 | N–H 1.01, N–H 1.01, N–H 1.05 | H–O 1.71, N–Na 2.54 | 1.93 | 0.07 | yes |
| whole | whole | −799.3691 | −778.0243 | −0.568 | N–H 1.01, N–H 1.01, N–H 1.01 | N–Na 2.50, H–Na 2.98 | 2.63 | 0.06 | yes |
| whole | whole | −799.3669 | −778.0243 | −0.566 | N–H 1.01, N–H 1.01, N–H 1.02 | H–O 2.18, N–Na 2.52 | 1.70 | 0.08 | yes |
| whole | whole | −799.3268 | −778.0243 | −0.526 | N–H 1.01, N–H 1.01, N–H 1.02 | H–O 2.08, N–Na 2.41 | 2.23 | 0.12 | yes |
| whole | whole | −799.3223 | −778.0243 | −0.521 | N–H 1.01, N–H 1.01, N–H 1.01 | N–Na 2.53, H–Na 2.83 | 2.48 | 0.06 | yes |

For the most strongly bound try, CO₂, E = −805.4850 − (−778.0243) − (−24.7570) = −2.704 eV. The whole search took 12 minutes on a machine with 60 CPU cores.

## Result

| Molecule | PET-MAD (eV) | Closest contacts (Å) |
| --- | --- | --- |
| CO₂ | −2.70 | C–O 1.38, O–O 2.24 |
| H₂O, split | −1.98 | H–O 0.97, O–Na 2.24 |
| CO | −1.16 | C–O 1.30, O–O 2.22 |
| H₂O | −1.04 | H–O 1.50, O–Na 2.38 |
| NH₃ | −0.97 | H–O 2.31, N–Na 2.62 |

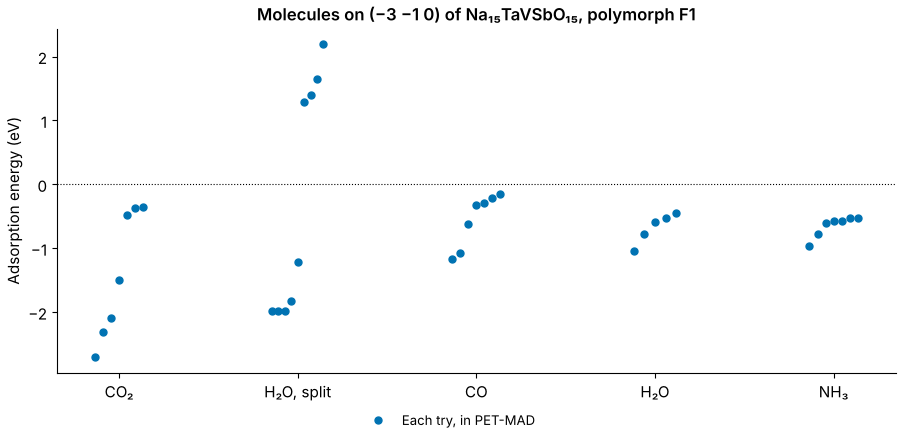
The adsorption energy at the end of each try that counts. Below zero the molecule is bound.

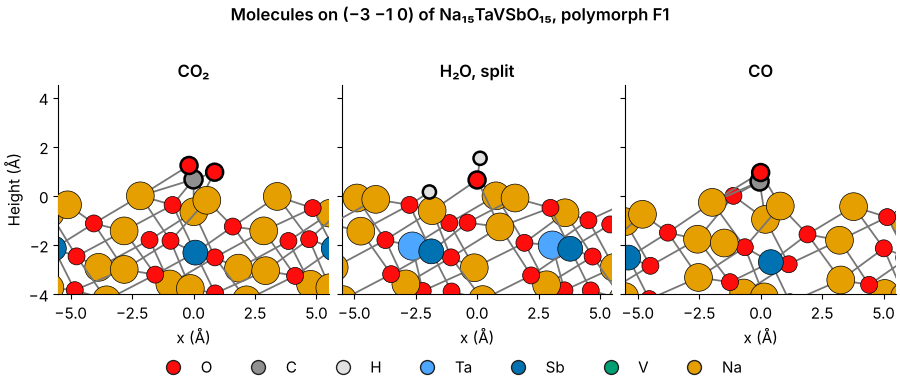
The geometries of the most strongly bound molecules in PET-MAD, seen along y, with a slice of the slab 7.2 Å deep. The molecule's atoms have heavy outlines and are drawn in front, and heights are from the face's outermost atom, which can lie outside the slice.

## Limits

These are static energies at 0 K for one molecule in each cell, with no zero-point energy or entropy. No barrier to splitting was calculated, and a search from random starts can miss the lowest site. Molecules with a spin, such as O₂, were left out, as PET-MAD has none. Under CO an atom of the face moves 1.2 Å. Spin–orbit coupling is left out, though it is strong in Ta. No try has a value in DFT, so these have no error bar.

## Warnings and later runs

These are from the report's output for this calculation, and apply here too.

PET-MAD usually overbinds CO₂. On other faces, DFT bound it more weakly in 95% of 257 checks, by a median of 0.15 eV, or 28%.
